# Isotope shifts of the vibrations: K2NaCa6Ta6Tl2CuO24, polymorph S98

The nominal charges in K2NaCa6Ta6Tl2CuO24 are K +1, Na +1, Ca +2, Ta +5, Tl +1, Cu +1 and O -2.

The modes are from r²SCAN+rVV10, in our DFT code.

Changing an isotope changes the masses and leaves the force constants alone, so the shifts show which atoms each line belongs to. The dynamical matrix was built again from the force constants that were calculated for the vibrations at Γ, with each of the elements below in turn given another mass, and modes were paired by the overlap of their eigenvectors. A star marks a pair whose squared overlap is under 0.7, where the new mass mixes neighbouring modes and the shift means little. The masses are physical constants.

| Element | Usual mass (amu) | Substituted mass (amu) |
| --- | --- | --- |
| O | 15.999 | 17.999 |
| K | 39.098 | 40.962 |
| Ca | 40.078 | 43.955 |
| Cu | 63.546 | 64.928 |

| cm⁻¹ | Symmetry | O's share (%), and shift with ¹⁸O (cm⁻¹) | K's share (%), and shift with ⁴¹K (cm⁻¹) | Ca's share (%), and shift with ⁴⁴Ca (cm⁻¹) | Cu's share (%), and shift with ⁶⁵Cu (cm⁻¹) |
| --- | --- | --- | --- | --- | --- |
| 19.5 | A | 4, -0.05 | 1, 0.00 | 3, -0.02 | 1, 0.00 |
| 37.0 | A | 1, -0.03 | 0, 0.00 | 1, -0.02 | 2, -0.01 |
| 48.8 | A | 3, -0.09 | 1, -0.01 | 2, -0.04 | 1, -0.01 |
| 54.9 | A | 3, -0.10 | 1, -0.01 | 2, -0.05 | 3, -0.02 |
| 60.8 | A | 5, -0.18 | 3, -0.04 | 5, -0.13 | 1, 0.00 |
| 69.0 | A | 1, -0.05 | 0, -0.01 | 1, -0.02 | 7, -0.05 |
| 78.2 | A | 16, -0.78 | 2, -0.04 | 4, -0.17 | 17, -0.15 |
| 88.0 | A | 15, -0.82 | 1, -0.01 | 8, -0.35 | 17, -0.16 |
| 92.8 | A | 16, -0.97 | 1, -0.02 | 12, -0.57 | 2, -0.02 |
| 94.9 | A | 17, -1.02 | 1, -0.02 | 18, -0.85 | 1, -0.01 |
| 96.7 | A | 13, -0.79 | 1, -0.03 | 11, -0.50 | 4, -0.04 |
| 100.3 | A | 13, -0.79 | 1, -0.03 | 14, -0.67 | 2, -0.02 |
| 104.5 | A | 17, -1.08 | 1, -0.04 | 10, -0.48 | 5, -0.06 |
| 107.6 | A | 13, -0.90 | 3, -0.08 | 11, -0.57 | 31, -0.36 |
| 110.1 | A | 18, -1.21 | 3, -0.08 | 12, -0.64 | 7, -0.08 |
| 115.5 | A | 7, -0.56 | 3, -0.08 | 15, -0.87 | 20, -0.27 |
| 118.0 | A | 11, -0.79 | 3, -0.09 | 17, -1.02 | 14, -0.17 |
| 121.1 | A | 11, -0.91 | 10, -0.32 | 15, -0.90 | 11, -0.15 |
| 124.1 | A | 11, -0.86 | 6, -0.17 | 17, -1.02 | 15, -0.19 |
| 129.8 | A | 18, -1.86 | 30, -1.06 | 19, -1.28 | 14, -0.19 |
| 131.1 | A | 16, -0.89 | 25, -0.59 | 15, -0.88 | 7, -0.09 |
| 138.3 | A | 9, -0.79 | 27, -0.92 | 39, -2.60 | 1, -0.02 |
| 141.2 | A | 11, -1.08 | 40, -1.37 | 31, -2.14 | 1, -0.01 |
| 146.5 | A | 24, -2.13 | 29, -1.01 | 27, -1.90 | 1, -0.01 |
| 151.0 | A | 22, -2.14 | 5, -0.18 | 20, -1.56 | 2, -0.04 |
| 154.8 | A | 20, -2.18 | 21, -0.78 | 38, -2.85 | 2, -0.02 |
| 157.3 | A | 22, -2.17 | 20, -0.81 | 26, -2.13 | 2, -0.03 |
| 159.5 | A | 19, -1.99 | 17, -0.61 | 18, -1.34 | 4, -0.07 |
| 164.9 | A | 18, -2.17 | 14, -0.26* | 19, -1.48 | 1, -0.03 |
| 165.4 | A | 17, -1.96 | 29, -1.41* | 25, -1.90 | 2, -0.04 |
| 168.2 | A | 30, -2.98 | 19, -0.72 | 25, -1.99 | 1, -0.01 |
| 172.2 | A | 35, -3.48 | 20, -0.75 | 27, -2.22 | 2, -0.04 |
| 174.8 | A | 32, -3.21 | 4, -0.15 | 34, -3.09 | 2, -0.03 |
| 182.5 | A | 36, -4.99 | 12, -0.54 | 23, -1.95 | 7, -0.15 |
| 184.4 | A | 32, -2.76 | 12, -0.50 | 29, -2.10 | 1, -0.02 |
| 187.1 | A | 30, -3.72 | 19, -0.75 | 21, -1.84 | 1, -0.02 |
| 191.3 | A | 32, -3.82 | 18, -0.80 | 29, -2.56 | 3, -0.06 |
| 198.0 | A | 48, -5.80 | 4, -0.18 | 23, -2.25 | 10, -0.21 |
| 200.0 | A | 57, -6.63 | 7, -0.31 | 14, -1.36 | 1, -0.01 |
| 203.9 | A | 42, -4.71* | 5, -0.22 | 28, -2.45 | 1, -0.02 |
| 206.1 | A | 61, -7.68* | 6, -0.27 | 18, -1.80 | 0, 0.00 |
| 210.8 | A | 46, -5.69 | 17, -0.82 | 27, -2.54 | 1, -0.02 |
| 214.5 | A | 45, -6.51* | 11, -0.58 | 26, -2.56 | 2, -0.06 |
| 215.6 | A | 55, -5.96* | 11, -0.53 | 23, -2.28 | 0, -0.01 |
| 218.0 | A | 39, -5.10 | 11, -0.49 | 15, -1.49 | 1, -0.01 |
| 228.2 | A | 54, -6.69 | 10, -0.52 | 12, -1.52 | 1, -0.04 |
| 232.3 | A | 54, -8.50* | 13, -0.80 | 24, -2.34 | 0, -0.01 |
| 234.6 | A | 60, -7.18 | 8, -0.35 | 19, -2.17 | 2, -0.06 |
| 244.3 | A | 36, -5.80* | 31, -1.74 | 18, -2.05 | 0, -0.01 |
| 247.8 | A | 49, -7.06* | 0, -0.02 | 29, -3.45 | 3, -0.09 |
| 251.5 | A | 35, -5.02 | 6, -0.29 | 35, -3.99 | 0, -0.01 |
| 254.8 | A | 38, -6.78* | 20, -1.16 | 28, -3.48 | 1, -0.03 |
| 257.2 | A | 55, -7.39* | 6, -0.28 | 19, -2.97 | 3, -0.09 |
| 262.7 | A | 28, -4.57 | 2, -0.09 | 43, -5.04 | 2, -0.05 |
| 264.9 | A | 26, -3.62 | 4, -0.20 | 59, -6.48 | 0, -0.01 |
| 269.8 | A | 36, -6.88* | 1, -0.07 | 36, -5.93 | 2, -0.06 |
| 272.1 | A | 37, -6.79 | 1, -0.04 | 48, -5.95 | 0, -0.01 |
| 274.2 | A | 63, -9.39* | 1, -0.04 | 20, -2.91* | 4, -0.11 |
| 275.8 | A | 30, -4.05 | 2, -0.09 | 48, -4.77* | 1, -0.03 |
| 277.7 | A | 49, -7.78 | 3, -0.15 | 32, -3.85 | 4, -0.12 |
| 281.0 | A | 46, -6.98 | 1, -0.07 | 37, -4.21 | 2, -0.05 |
| 287.1 | A | 45, -8.96* | 2, -0.09 | 39, -6.03 | 1, -0.02 |
| 289.2 | A | 48, -7.06* | 1, -0.07 | 35, -3.53 | 4, -0.13 |
| 297.6 | A | 64, -10.29 | 1, -0.05 | 22, -2.63 | 1, -0.04 |
| 309.1 | A | 67, -11.48 | 0, -0.03 | 26, -3.31 | 0, 0.00 |
| 315.1 | A | 68, -12.58 | 0, -0.01 | 21, -2.94 | 1, -0.03 |
| 321.4 | A | 75, -13.82* | 0, -0.02 | 20, -2.75 | 1, -0.03 |
| 323.2 | A | 82, -14.64* | 1, -0.06 | 11, -1.63 | 1, -0.05 |
| 330.1 | A | 75, -14.06 | 0, -0.01 | 20, -2.93 | 0, -0.01 |
| 330.7 | A | 79, -14.43 | 0, -0.02 | 17, -2.56 | 0, 0.00 |
| 333.3 | A | 74, -14.16 | 0, -0.03 | 20, -2.80 | 1, -0.02 |
| 336.3 | A | 76, -14.34 | 0, -0.01 | 16, -2.37 | 1, -0.04 |
| 338.6 | A | 75, -13.36* | 0, -0.01 | 20, -2.32 | 1, -0.02 |
| 345.3 | A | 76, -14.64 | 0, -0.01 | 17, -2.54 | 0, 0.00 |
| 349.2 | A | 82, -16.34 | 0, -0.01 | 14, -2.08 | 0, 0.00 |
| 350.4 | A | 77, -15.53 | 0, -0.01 | 18, -2.66 | 0, 0.00 |
| 354.2 | A | 83, -15.86 | 0, -0.01 | 12, -1.98 | 1, -0.04 |
| 356.8 | A | 77, -15.42 | 0, -0.01 | 16, -2.16 | 0, 0.00 |
| 360.0 | A | 81, -16.05 | 0, -0.02 | 13, -1.82 | 1, -0.03 |
| 366.3 | A | 83, -17.02 | 0, -0.01 | 5, -0.71 | 1, -0.05 |
| 374.5 | A | 79, -17.04 | 0, -0.04 | 10, -1.67 | 0, 0.00 |
| 377.6 | A | 87, -18.47 | 0, -0.02 | 5, -0.78 | 0, 0.00 |
| 383.8 | A | 89, -19.24 | 0, 0.00 | 5, -0.72 | 0, 0.00 |
| 391.2 | A | 88, -19.35 | 0, -0.01 | 5, -0.86 | 0, 0.00 |
| 396.7 | A | 87, -19.38 | 0, -0.02 | 5, -0.84 | 0, 0.00 |
| 404.9 | A | 90, -20.57 | 0, -0.01 | 6, -0.97 | 1, -0.03 |
| 411.8 | A | 93, -21.85 | 0, 0.00 | 3, -0.48 | 0, 0.00 |
| 416.8 | A | 90, -21.27 | 0, -0.01 | 5, -0.87 | 0, 0.00 |
| 429.9 | A | 92, -22.47 | 0, 0.00 | 3, -0.58 | 0, -0.02 |
| 439.0 | A | 93, -23.20 | 0, -0.01 | 3, -0.53 | 0, 0.00 |
| 449.8 | A | 91, -23.34 | 0, -0.01 | 4, -0.82 | 0, 0.00 |
| 461.6 | A | 96, -25.34 | 0, -0.01 | 2, -0.47 | 0, 0.00 |
| 472.9 | A | 95, -25.67 | 0, -0.02 | 3, -0.56 | 0, 0.00 |
| 477.8 | A | 96, -26.22 | 0, -0.01 | 2, -0.50 | 0, 0.00 |
| 487.3 | A | 96, -26.65 | 0, -0.01 | 2, -0.48 | 0, -0.01 |
| 494.0 | A | 97, -27.34 | 0, 0.00 | 2, -0.35 | 0, -0.01 |
| 495.4 | A | 98, -27.69 | 0, -0.01 | 1, -0.12 | 1, -0.03 |
| 501.4 | A | 97, -27.89 | 0, -0.01 | 1, -0.14 | 1, -0.03 |
| 509.3 | A | 97, -28.24 | 0, 0.00 | 1, -0.19 | 0, -0.02 |
| 516.7 | A | 97, -28.70 | 0, 0.00 | 0, -0.06 | 0, -0.01 |
| 529.6 | A | 97, -29.36 | 0, 0.00 | 0, -0.08 | 0, -0.01 |
| 534.8 | A | 98, -29.79 | 0, 0.00 | 0, -0.04 | 0, 0.00 |
| 539.2 | A | 97, -29.83 | 0, 0.00 | 0, -0.10 | 0, 0.00 |
| 550.6 | A | 95, -29.91 | 0, 0.00 | 1, -0.28 | 0, -0.01 |
| 566.7 | A | 97, -31.29 | 0, -0.01 | 1, -0.18 | 0, -0.02 |
| 570.2 | A | 95, -31.01 | 0, 0.00 | 1, -0.19 | 0, -0.02 |
| 577.0 | A | 96, -31.74 | 0, 0.00 | 1, -0.16 | 0, -0.02 |
| 591.4 | A | 97, -32.84 | 0, 0.00 | 1, -0.16 | 0, -0.03 |
| 601.9 | A | 91, -31.63 | 0, 0.00 | 0, -0.09 | 8, -0.52 |
| 605.8 | A | 96, -32.50 | 0, 0.00 | 0, -0.09 | 2, -0.11 |
| 612.3 | A | 96, -33.43 | 0, 0.00 | 1, -0.14 | 1, -0.04 |
| 624.6 | A | 96, -34.15 | 0, 0.00 | 0, -0.13 | 0, 0.00 |
| 640.6 | A | 93, -34.01 | 0, 0.00 | 1, -0.21 | 0, -0.03 |
| 649.7 | A | 94, -34.94 | 0, -0.01 | 0, -0.10 | 0, 0.00 |
| 658.2 | A | 93, -35.00 | 0, 0.00 | 1, -0.18 | 0, -0.01 |
| 673.3 | A | 94, -36.06 | 0, 0.00 | 1, -0.22 | 0, -0.01 |
| 700.6 | A | 95, -37.94 | 0, 0.00 | 0, -0.10 | 1, -0.06 |
| 747.4 | A | 97, -41.49 | 0, -0.01 | 0, -0.16 | 0, 0.00 |
| 773.8 | A | 97, -42.91 | 0, 0.00 | 0, -0.10 | 0, 0.00 |
| 776.2 | A | 98, -43.51 | 0, -0.01 | 0, -0.13 | 0, 0.00 |
| 790.5 | A | 98, -44.25 | 0, -0.01 | 1, -0.20 | 0, 0.00 |
| 798.4 | A | 98, -44.93 | 0, -0.01 | 0, -0.14 | 0, 0.00 |
| 845.8 | A | 96, -46.23 | 0, 0.00 | 0, -0.08 | 2, -0.22 |

For a small change of mass, or a mode that the element dominates, and unless the mode mixes with a near one of its own symmetry, a shift is close to ω[√(1 − s(1 − m/m′)) − 1], where m and m′ are the two masses and s is the element's share of the kinetic energy. That is exact for a diatomic molecule, and for any mode to first order in the change of mass. For the mode at 846 cm⁻¹ (A) with ¹⁸O that is 845.8 × [√(1 − 0.958 × 0.1111) − 1] = -46.27 cm⁻¹, against -46.23 from the whole matrix. The shifts are harmonic, and leave out the change of volume and the disorder of a mixture of isotopes.

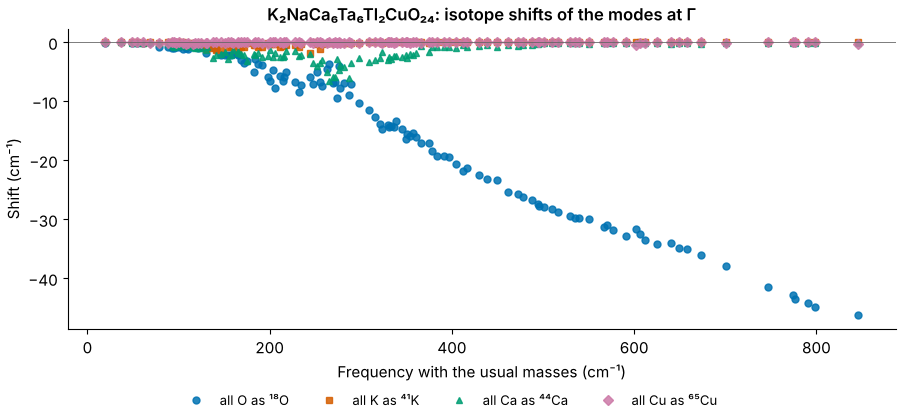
How far each real mode at Γ of polymorph S98 of K2NaCa6Ta6Tl2CuO24 moves when all atoms of one element are given another isotope's mass.
